# Phonon polaritons: MgAlAt5, polymorph S5

The nominal charges in MgAlAt5 are Mg +2, Al +3 and At -1.

The modes are from r²SCAN+rVV10, and the response to a field from r²SCAN, in our DFT code.

Light and a polar vibration of the same frequency mix into a phonon polariton. Its wave vector is k = 2πν√ε(ν), where ε(ν) is ε∞ plus each mode's S/(ν₀² − ν²). The strengths S follow from the Born charges and the modes, and are printed in the log of the infrared spectrum.

With ε∞ of 4.809, 4.682 and 4.466 along x, y and z, and without damping, these give the following. A dash marks a negative permittivity, at which no wave travels. Only the diagonal is used, which is approximate in a crystal of this low symmetry.

| cm⁻¹ | ε xx | ε yy | ε zz | k/2π along x, y, z's fields (cm⁻¹) |
| --- | --- | --- | --- | --- |
| 5.4 | 8.25 | 7.38 | 5.14 | 16 15 12 |
| 10.4 | 8.32 | 7.42 | 5.16 | 30 28 24 |
| 15.4 | 8.27 | 7.36 | 5.17 | 44 42 35 |
| 20.4 | 8.39 | 7.41 | 5.28 | 59 56 47 |
| 25.4 | 8.59 | 7.44 | 5.15 | 74 69 58 |
| 30.4 | 7.46 | 7.33 | 4.95 | 83 82 68 |
| 35.4 | 8.47 | 7.55 | 5.16 | 103 97 80 |
| 40.4 | 10.88 | 7.69 | 5.97 | 133 112 99 |
| 45.4 | 8.26 | 7.46 | 5.00 | 130 124 102 |
| 50.4 | 23.58 | 7.85 | 8.99 | 245 141 151 |
| 55.4 | 8.01 | 7.67 | 5.03 | 157 153 124 |
| 60.4 | 0.98 | 7.57 | 4.02 | 60 166 121 |
| 65.4 | 7.68 | 7.75 | 4.93 | 181 182 145 |
| 70.4 | 8.13 | 8.03 | 5.01 | 201 199 158 |
| 75.4 | 8.27 | 7.91 | 5.02 | 217 212 169 |
| 80.4 | 8.56 | 8.09 | 5.06 | 235 229 181 |
| 85.4 | 8.76 | 8.27 | 5.08 | 253 246 193 |
| 90.4 | 8.98 | 8.48 | 5.11 | 271 263 204 |
| 95.4 | 9.21 | 8.73 | 5.16 | 290 282 217 |
| 100.4 | 9.48 | 9.13 | 5.69 | 309 303 240 |
| 105.4 | 9.77 | 8.67 | 5.01 | 329 310 236 |
| 110.4 | 10.13 | 9.46 | 5.07 | 351 340 249 |
| 115.4 | 10.56 | 10.01 | 5.11 | 375 365 261 |
| 120.4 | 11.09 | 10.67 | 5.13 | 401 393 273 |
| 125.4 | 11.77 | 11.55 | 5.15 | 430 426 285 |
| 130.4 | 12.64 | 12.82 | 5.17 | 464 467 296 |
| 135.4 | 13.85 | 14.87 | 5.19 | 504 522 308 |
| 140.4 | 15.62 | 18.86 | 5.21 | 555 610 320 |
| 145.4 | 18.55 | 34.90 | 5.24 | 626 859 333 |
| 150.4 | 24.21 | 19.84 | 5.26 | 740 670 345 |
| 155.4 | 38.85 | -68.18 | 5.29 | 969 – 357 |
| 160.4 | 627.37 | -4.72 | 5.66 | 4018 – 382 |
| 165.4 | -20.41 | -11.72 | 5.31 | – – 381 |
| 170.4 | -3.70 | -5.10 | 5.36 | – – 394 |
| 175.4 | 3.79 | -2.17 | 5.40 | 341 – 408 |
| 180.4 | 12.02 | -0.47 | 5.45 | 625 – 421 |
| 185.4 | 43.79 | 0.70 | 5.52 | 1227 155 436 |
| 190.4 | -39.01 | 1.47 | 5.52 | – 231 447 |
| 195.4 | -12.37 | 2.10 | 5.60 | – 283 462 |
| 200.4 | -6.43 | 2.61 | 5.69 | – 324 478 |
| 205.4 | -3.81 | 3.03 | 5.67 | – 358 489 |
| 210.4 | -2.09 | 3.41 | 5.84 | – 389 508 |
| 215.4 | -0.98 | 3.76 | 5.98 | – 417 527 |
| 220.4 | -0.17 | 4.08 | 6.14 | – 445 546 |
| 225.4 | 0.45 | 4.42 | 6.35 | 151 474 568 |
| 230.4 | 0.95 | 4.77 | 6.63 | 224 503 593 |
| 235.4 | 1.35 | 5.17 | 7.02 | 274 535 624 |
| 240.4 | 1.69 | 5.66 | 7.64 | 313 572 665 |
| 245.4 | 1.99 | 6.33 | 8.74 | 346 618 725 |
| 250.4 | 2.25 | 7.40 | 11.22 | 375 681 839 |
| 255.4 | 2.49 | 10.39 | 22.50 | 403 823 1211 |
| 260.4 | 2.65 | 12.59 | -17.68 | 424 924 – |
| 265.4 | 2.87 | 57.64 | -1.94 | 450 2015 – |
| 270.4 | 3.08 | -10.63 | 0.90 | 475 – 257 |
| 275.4 | 3.31 | -2.52 | 2.12 | 501 – 401 |
| 280.4 | 3.63 | -0.18 | 2.82 | 534 – 471 |
| 285.4 | 4.24 | 0.95 | 3.36 | 588 279 523 |
| 290.4 | 8.77 | 1.64 | 4.65 | 860 371 626 |
| 295.4 | 1.31 | 2.09 | 3.19 | 339 428 528 |
| 300.4 | 2.51 | 2.43 | 3.62 | 476 468 571 |
| 305.4 | 2.89 | 2.69 | 3.83 | 519 501 598 |
| 310.4 | 3.10 | 2.90 | 3.99 | 546 529 620 |
| 315.4 | 3.24 | 3.08 | 4.12 | 568 553 640 |
| 320.4 | 3.35 | 3.23 | 4.23 | 587 576 659 |
| 325.4 | 3.44 | 3.36 | 4.34 | 604 597 678 |
| 330.4 | 3.52 | 3.48 | 4.44 | 620 617 696 |
| 335.4 | 3.59 | 3.60 | 4.55 | 635 636 715 |
| 340.4 | 3.65 | 3.72 | 4.66 | 650 656 735 |
| 345.4 | 3.70 | 3.84 | 4.78 | 665 677 755 |
| 350.4 | 3.75 | 3.99 | 4.92 | 679 700 777 |
| 355.4 | 3.80 | 4.19 | 5.09 | 693 727 801 |
| 360.4 | 3.85 | 4.53 | 5.30 | 707 767 830 |
| 365.4 | 3.89 | 5.59 | 5.61 | 721 864 865 |
| 370.4 | 3.93 | -6.29 | 6.08 | 735 – 913 |
| 375.4 | 3.98 | 2.46 | 6.94 | 749 589 989 |
| 380.4 | 4.05 | 3.12 | 9.06 | 766 672 1145 |
| 385.4 | 4.36 | 3.39 | 23.85 | 805 709 1882 |
| 390.4 | 3.84 | 3.54 | -5.55 | 765 734 – |
| 395.4 | 3.97 | 3.64 | 0.30 | 788 754 217 |
| 400.4 | 4.03 | 3.72 | 1.78 | 803 772 534 |
| 405.4 | 4.06 | 3.78 | 2.46 | 817 788 635 |
| 410.4 | 4.09 | 3.83 | 2.85 | 830 803 692 |
| 415.4 | 4.12 | 3.87 | 3.10 | 843 817 732 |
| 420.4 | 4.14 | 3.91 | 3.28 | 855 831 762 |
| 425.4 | 4.16 | 3.94 | 3.42 | 868 845 787 |
| 430.4 | 4.18 | 3.98 | 3.53 | 880 858 808 |
| 435.4 | 4.20 | 4.00 | 3.61 | 892 871 828 |
| 440.4 | 4.22 | 4.03 | 3.68 | 904 884 845 |
| 445.4 | 4.23 | 4.05 | 3.74 | 916 897 862 |
| 450.4 | 4.25 | 4.07 | 3.79 | 928 909 877 |
| 455.4 | 4.26 | 4.10 | 3.84 | 940 922 892 |
| 460.4 | 4.28 | 4.11 | 3.88 | 952 934 906 |
| 465.4 | 4.29 | 4.13 | 3.91 | 964 946 920 |
| 470.4 | 4.31 | 4.15 | 3.94 | 976 958 934 |
| 475.4 | 4.32 | 4.17 | 3.97 | 988 970 947 |
| 480.4 | 4.33 | 4.18 | 3.99 | 1000 982 960 |
| 485.4 | 4.34 | 4.19 | 4.01 | 1012 994 972 |
| 490.4 | 4.35 | 4.21 | 4.03 | 1023 1006 985 |

Where some of the whole tensor's principal values are negative and others positive the crystal is hyperbolic, and guides light on cones. These are the ranges over which the number of negative values stays the same, leaving out those narrower than 3 cm⁻¹:

| From (cm⁻¹) | To (cm⁻¹) | Signs |
| --- | --- | --- |
| 161 | 173 | two negative |
| 173 | 182 | one principal value negative |
| 188 | 222 | one principal value negative |
| 258 | 266 | one principal value negative |
| 268 | 281 | one principal value negative |
| 387 | 395 | one principal value negative |

A flat face binds a surface polariton near where ε rises through −1, and a small sphere resonates where it rises through −2. Taking each axis as if it were isotropic, and leaving out crossings that lie within 1 cm⁻¹ of a mode with strength along that axis:

| Axis | ε = −1 (cm⁻¹) | ε = −2 (cm⁻¹) |
| --- | --- | --- |
| x | 172, 215, 293 | 171, 211, 293 |
| y | 149, 157, 179, 278, 371 | 149, 157, 176, 276, 371 |
| z | 267, 393 | 265, 392 |

With a break of under 0.5 cm⁻¹ taken as none, the widest band in which ε is under −1 is 187.8–215.3 cm⁻¹ along x, 158.4–178.6 cm⁻¹ along y and 258.2–266.5 cm⁻¹ along z. Such a band can end within 1 cm⁻¹ of a mode, and so at a crossing that the table leaves out.

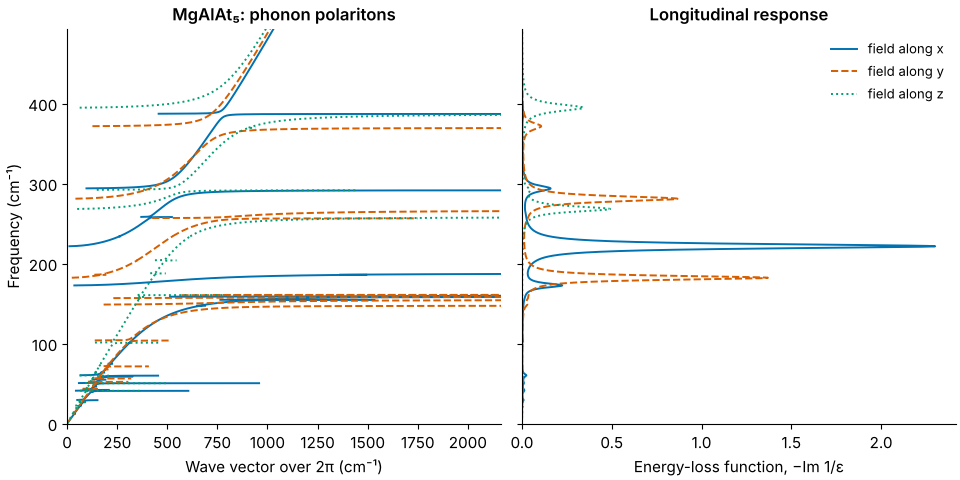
Left: the dispersion of light in polymorph S5 of MgAlAt5, without damping, for a field along each Cartesian axis. No wave travels where a curve is missing. Right: the energy-loss function with the assumed widths, which peaks at the longitudinal frequencies.

The widest ranges over which it is hyperbolic without a break, on a grid with steps of 0.08 cm⁻¹, are 188–222, 158–182 and 258–281 cm⁻¹.
